# Inelastic neutron scattering: Dy5Al2N3F12, polymorph S1

The nominal charges in Dy5Al2N3F12 are Dy +3, Al +3, N -3 and F -1.

The phonons here are calculated in the learned interatomic potential that was used for the structure search.

A neutron that creates a phonon loses that phonon's energy, so the scattering at each momentum transfer Q maps the spectrum. For one mode of angular frequency ω and eigenvector e, the strength is |Σ b·exp(−Q·U·Q/2)·(Q·e)/√m|²·(n + 1)·ħ/(2ω). Σ runs over the primitive cell's N atoms, b is the natural element's coherent scattering length in pymatgen's table, U the atom's mean square displacement, m its mass and n the mode's occupation. The dynamical matrix is taken at Q with the atoms' positions in its phases, so e already holds the phase factor through which the atoms interfere. S(Q, E) is the sum of the strengths in an energy bin, averaged over the directions of Q, and divided by N and by the bin's width. Modes under 0.1 THz are left out.

## Polymorph S1

The phonons are the learned potential's, from a supercell of 3212 atoms. In each of 40 shells of Q, 0.25 1/Å thick, 100 vectors were drawn at random. The table gives S(Q, E) in thousandths of fm² per meV and atom, averaged over ranges of Q in 1/Å. Empty rows are skipped. Below the optical modes the scattering comes from few of the vectors, and is the least sure. Warming fills the low modes, but its thermal factor also weakens every one-phonon line, so the warm spectrum can lie under the cold one at high energies.

| Energy (meV) | 20 K, Q 0 to 2 | 20 K, Q 2 to 4 | 20 K, Q 4 to 6 | 20 K, Q 6 to 8 | 20 K, Q 8 to 10 | 300 K, Q 2 to 10 |
| --- | --- | --- | --- | --- | --- | --- |
| 0.0 to 2.6 | 0.6 | 14.9 | 39.4 | 63.8 | 82.8 | 372.1 |
| 2.6 to 5.3 | 4.4 | 49.6 | 115.0 | 207.6 | 361.4 | 761.2 |
| 5.3 to 7.9 | 4.5 | 52.0 | 116.8 | 216.5 | 369.5 | 576.7 |
| 7.9 to 10.5 | 5.5 | 63.0 | 140.5 | 266.8 | 439.2 | 541.1 |
| 10.5 to 13.2 | 6.4 | 70.9 | 165.0 | 308.9 | 484.9 | 481.0 |
| 13.2 to 15.8 | 4.2 | 49.8 | 117.4 | 227.1 | 350.2 | 307.8 |
| 15.8 to 18.4 | 3.9 | 41.0 | 99.5 | 186.0 | 279.7 | 214.5 |
| 18.4 to 21.0 | 3.5 | 37.3 | 96.8 | 172.6 | 260.5 | 178.8 |
| 21.0 to 23.7 | 2.5 | 24.5 | 64.4 | 119.6 | 172.8 | 111.3 |
| 23.7 to 26.3 | 2.7 | 23.2 | 61.2 | 104.5 | 155.6 | 90.3 |
| 26.3 to 28.9 | 2.2 | 19.1 | 49.0 | 85.5 | 120.8 | 69.8 |
| 28.9 to 31.6 | 1.4 | 11.3 | 30.8 | 52.6 | 78.2 | 43.6 |
| 31.6 to 34.2 | 1.7 | 15.1 | 40.1 | 71.1 | 102.0 | 55.8 |
| 34.2 to 36.8 | 2.6 | 18.8 | 48.6 | 87.3 | 121.6 | 63.6 |
| 36.8 to 39.5 | 2.2 | 14.6 | 39.2 | 71.5 | 100.5 | 51.3 |
| 39.5 to 42.1 | 2.4 | 14.9 | 41.6 | 75.6 | 105.7 | 54.6 |
| 42.1 to 44.7 | 2.2 | 13.6 | 37.9 | 68.5 | 97.0 | 48.9 |
| 44.7 to 47.4 | 2.2 | 11.2 | 30.9 | 57.5 | 81.2 | 39.3 |
| 47.4 to 50.0 | 2.0 | 9.9 | 28.2 | 53.2 | 75.4 | 36.3 |
| 50.0 to 52.6 | 2.1 | 9.4 | 27.1 | 48.8 | 70.5 | 33.5 |
| 52.6 to 55.2 | 2.2 | 10.1 | 26.1 | 47.8 | 68.6 | 32.3 |
| 55.2 to 57.9 | 0.9 | 5.2 | 12.8 | 23.7 | 35.7 | 16.7 |
| 57.9 to 60.5 | 1.4 | 6.5 | 17.8 | 32.5 | 46.5 | 21.9 |
| 60.5 to 63.1 | 1.1 | 5.9 | 15.7 | 27.5 | 43.4 | 19.7 |
| 63.1 to 65.8 | 0.8 | 3.7 | 10.1 | 17.3 | 28.4 | 13.0 |
| 65.8 to 68.4 | 0.8 | 4.5 | 11.6 | 19.4 | 30.5 | 14.5 |
| 68.4 to 71.0 | 0.5 | 2.5 | 6.6 | 11.9 | 18.6 | 8.7 |
| 71.0 to 73.7 | 0.5 | 3.2 | 8.0 | 15.0 | 22.3 | 10.6 |
| 73.7 to 76.3 | 0.5 | 2.9 | 7.3 | 14.0 | 20.7 | 9.8 |
| 76.3 to 78.9 | 0.1 | 0.3 | 0.5 | 0.8 | 2.5 | 0.8 |
| 78.9 to 81.6 | 0.2 | 1.7 | 4.1 | 6.3 | 10.4 | 4.9 |
| 81.6 to 84.2 | 0.5 | 2.7 | 6.3 | 13.3 | 18.9 | 8.9 |
| 84.2 to 86.8 | 0.5 | 3.3 | 7.8 | 14.8 | 23.2 | 10.6 |
| 86.8 to 89.4 | 0.6 | 3.7 | 9.9 | 18.3 | 27.1 | 12.7 |
| 89.4 to 92.1 | 0.0 | 0.6 | 1.5 | 2.9 | 3.8 | 1.9 |
| 92.1 to 94.7 | 0.1 | 1.2 | 3.5 | 5.5 | 9.1 | 4.2 |
| 94.7 to 97.3 | 0.2 | 2.0 | 4.8 | 8.5 | 13.6 | 6.2 |
| 97.3 to 100.0 | 0.9 | 4.9 | 13.1 | 22.5 | 35.2 | 16.3 |
| 100.0 to 102.6 | 0.6 | 2.9 | 7.8 | 13.0 | 22.2 | 9.8 |
| 102.6 to 105.2 | 1.1 | 4.2 | 11.3 | 20.3 | 32.3 | 14.6 |
| 105.2 to 107.9 | 0.1 | 0.8 | 2.0 | 3.6 | 5.8 | 2.6 |

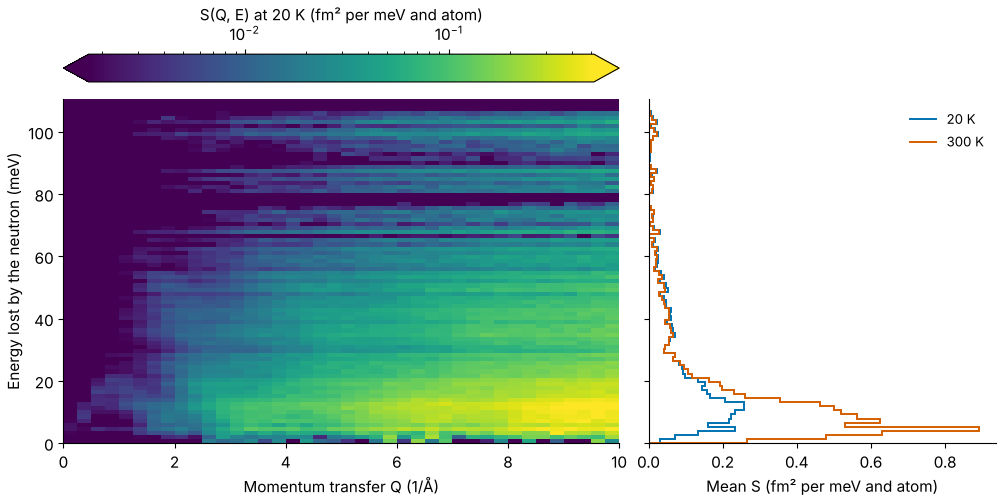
The coherent one-phonon scattering by a powder of S1 at 20 K (left, on a logarithmic scale), and its mean over Q from 2 to 10 1/Å at two temperatures (right). The speckle comes from sampling 100 vectors in each shell of Q.

These are the peaks of the mean spectrum at 20 K. A peak is a bin, 1.32 meV wide, that stands over three combined standard errors above the dip between it and any higher one. The search starts after the first bin that lies wholly above 0.1 THz, and at most the ten highest are listed.

| Energy (meV) | THz | S (fm² per meV and atom) | Standard error of S over ten batches of directions |
| --- | --- | --- | --- |
| 4.6 | 1.11 | 0.2343 | ±0.0067 |
| 11.2 | 2.70 | 0.2583 | ±0.0024 |
| 28.3 | 6.84 | 0.0719 | ±0.0009 |
| 34.9 | 8.43 | 0.0726 | ±0.0011 |
| 42.7 | 10.34 | 0.0602 | ±0.0007 |
| 49.3 | 11.93 | 0.0519 | ±0.0007 |
| 53.3 | 12.88 | 0.0416 | ±0.0005 |
| 59.8 | 14.47 | 0.0261 | ±0.0004 |
| 62.5 | 15.11 | 0.0263 | ±0.0006 |
| 67.7 | 16.38 | 0.0307 | ±0.0005 |

## Limits

As a test, six supercells were drawn from the harmonic phonons' own distribution of displacements, with zero-point motion. This is the rms force that the harmonic constants miss in them, as a share of the whole, at the first of 100, 300 and 600 K where it passes 40%. The test's supercell is smaller than the phonons', and has harmonic constants of its own. A large share need not shift an element's mean frequency much.

| T (K) | All atoms of S1 | N | F | Al | Dy |
| --- | --- | --- | --- | --- | --- |
| 600 | 35% | 24% | 41% | 26% | 41% |

The bars cover the sampling alone. Incoherent scattering, absorption, scattering by several phonons and the modes' widths are left out, as is which Q and E an instrument can reach. For Dy in S1 41% of the rms force isn't harmonic at 600 K, so that element's motion is rough from there. No separate long-range electric term is added to the phonons, so the splitting of longitudinal from transverse optical modes is missing at Γ and rough near it. Neutrons are strongly absorbed by natural Dy, and that absorption is left out.
